# The orderings of CeTm3Ga2 on framework F1

CeTm3Ga2 is treated as an alloy, with no charges. This lists ways in which its elements can be arranged on one framework, each relaxed, atoms and cell together. These energies come from a learned interatomic potential, not from DFT, and are for static structures at zero pressure.

Framework F1 was taken from state S1. In its cell of 48 atoms, Ce and Tm share sites, which gives 10518300 arrangements. With the shared sites taken as alike it has space group Pnma, and 32 symmetry operations map the cell on itself. 4333 distinct ones were relaxed. A lattice cluster expansion proposed most of them, by importance sampling, but every energy is the potential's own.

The mean cell, in Å and degrees: a 9.727, b 10.556, c 13.934, α 80.9, β 69.6, γ 62.6
Its other atoms, in fractional coordinates:
Ga 0.873 0.111 0.894
Ga 0.858 0.390 0.645
Ga 0.628 0.888 0.106
Ga 0.642 0.612 0.357
Ga 0.392 0.612 0.855
Ga 0.378 0.891 0.603
Ga 0.110 0.388 0.145
Ga 0.122 0.110 0.397
Ga 0.372 0.110 0.893
Ga 0.357 0.391 0.645
Ga 0.127 0.890 0.106
Ga 0.141 0.609 0.356
Ga 0.890 0.614 0.854
Ga 0.880 0.887 0.604
Ga 0.609 0.387 0.143
Ga 0.621 0.109 0.397
The shared sites:
1 0.490 0.930 0.339
2 0.737 0.797 0.481
3 0.909 0.700 0.231
4 0.798 0.568 0.085
5 0.703 0.431 0.914
6 0.591 0.300 0.769
7 0.485 0.800 0.981
8 0.009 0.070 0.661
9 0.952 0.430 0.413
10 0.763 0.201 0.520
11 0.840 0.299 0.269
12 0.259 0.069 0.166
13 0.242 0.931 0.834
14 0.658 0.702 0.731
15 0.016 0.199 0.019
16 0.546 0.572 0.589
17 0.991 0.928 0.339
18 0.236 0.798 0.481
19 0.410 0.699 0.231
20 0.297 0.570 0.086
21 0.202 0.431 0.913
22 0.090 0.300 0.770
23 0.984 0.801 0.981
24 0.511 0.071 0.660
25 0.455 0.429 0.413
26 0.264 0.203 0.519
27 0.342 0.299 0.269
28 0.758 0.068 0.165
29 0.741 0.933 0.834
30 0.158 0.701 0.731
31 0.516 0.200 0.019
32 0.047 0.569 0.586

Each line gives the elements on the shared sites in that order, the space group before relaxing if it isn't P1, the number of arrangements that symmetry makes the same as this one, the relaxed volume in Å³/atom, and the energy in meV per atom above the lowest state of CeTm3Ga2 that the search found. These are the 100 lowest of the 4333, in no order.

Tm Tm Tm Tm Tm Tm Ce Ce Tm Ce Tm Tm Tm Tm Ce Tm Tm Tm Tm Tm Tm Tm Ce Tm Tm Ce Tm Tm Ce Tm Ce Tm, ×32, 24.82, +4.3
Tm Tm Ce Tm Ce Ce Tm Tm Tm Ce Tm Tm Tm Tm Tm Tm Tm Tm Ce Ce Ce Ce Tm Tm Tm Tm Tm Tm Tm Tm Tm Tm, Cm, ×16, 24.68, +3.9
Ce Tm Tm Tm Tm Tm Tm Tm Tm Ce Tm Ce Tm Tm Tm Tm Ce Ce Tm Tm Tm Tm Tm Ce Tm Tm Tm Ce Tm Tm Ce Tm, ×32, 24.62, +4.5
Ce Ce Tm Tm Tm Tm Tm Ce Tm Ce Tm Tm Tm Tm Tm Tm Tm Ce Tm Tm Tm Tm Tm Ce Tm Ce Tm Tm Tm Tm Ce Tm, Cm, ×16, 24.68, +3.7
Tm Tm Tm Tm Tm Tm Ce Tm Tm Tm Tm Tm Ce Ce Tm Ce Tm Tm Tm Tm Tm Tm Tm Tm Tm Tm Ce Tm Ce Ce Tm Ce, ×32, 24.60, +4.7
Tm Tm Ce Tm Tm Ce Tm Tm Ce Tm Ce Tm Tm Ce Tm Tm Tm Tm Tm Tm Tm Ce Tm Tm Ce Tm Ce Tm Tm Tm Tm Tm, Cm, ×16, 24.76, +5.0
Tm Tm Ce Ce Tm Tm Tm Tm Ce Tm Ce Tm Tm Tm Tm Ce Tm Tm Ce Tm Tm Tm Tm Tm Ce Tm Ce Tm Tm Tm Tm Tm, Cm, ×16, 24.68, +3.7
Tm Tm Tm Tm Tm Tm Ce Tm Tm Tm Tm Tm Ce Ce Ce Tm Tm Tm Tm Tm Tm Tm Ce Tm Tm Tm Tm Ce Ce Tm Ce Tm, Cm, ×16, 24.69, +5.2
Tm Ce Tm Tm Tm Tm Ce Tm Tm Tm Tm Tm Tm Tm Ce Tm Tm Ce Tm Tm Tm Tm Ce Tm Tm Tm Tm Ce Ce Tm Ce Tm, ×32, 24.79, +5.3
Tm Tm Tm Ce Tm Tm Tm Tm Ce Tm Ce Tm Ce Tm Tm Tm Tm Tm Tm Tm Tm Tm Ce Tm Ce Tm Ce Tm Ce Tm Tm Tm, ×32, 24.58, +5.0
Tm Tm Ce Ce Ce Ce Tm Tm Tm Tm Tm Tm Tm Tm Tm Tm Tm Tm Tm Ce Ce Ce Tm Tm Tm Tm Tm Tm Tm Tm Tm Ce, ×32, 24.63, +3.4
Tm Tm Tm Tm Tm Tm Tm Tm Ce Tm Ce Ce Tm Tm Ce Tm Tm Tm Tm Tm Tm Tm Tm Tm Ce Tm Ce Ce Tm Tm Ce Tm, Pm, ×8, 24.49, +1.6
Ce Ce Tm Tm Tm Tm Tm Tm Tm Tm Tm Ce Tm Tm Tm Tm Ce Ce Tm Tm Tm Tm Tm Ce Tm Ce Tm Ce Tm Tm Tm Tm, ×32, 24.66, +4.6
Tm Tm Ce Tm Ce Tm Tm Tm Tm Tm Ce Tm Tm Tm Tm Tm Tm Tm Ce Ce Ce Ce Tm Tm Tm Tm Ce Tm Tm Tm Tm Tm, Cm, ×16, 24.79, +4.1
Tm Tm Tm Tm Tm Ce Tm Tm Ce Tm Ce Tm Tm Ce Tm Ce Tm Tm Tm Tm Ce Tm Tm Tm Tm Tm Ce Tm Tm Ce Tm Tm, ×32, 24.70, +5.3
Tm Ce Tm Tm Tm Ce Tm Ce Tm Ce Tm Tm Tm Tm Tm Tm Ce Ce Tm Tm Tm Tm Tm Ce Tm Ce Tm Tm Tm Tm Tm Tm, Cm, ×16, 24.68, +4.7
Tm Tm Tm Tm Tm Tm Tm Tm Tm Tm Ce Tm Tm Ce Tm Ce Tm Tm Ce Tm Ce Tm Tm Tm Tm Tm Ce Tm Tm Ce Tm Ce, Cm, ×16, 24.75, +5.2
Tm Ce Ce Ce Tm Tm Tm Tm Tm Tm Tm Tm Tm Tm Tm Tm Tm Ce Ce Ce Ce Ce Tm Tm Tm Tm Tm Tm Tm Tm Tm Tm, ×32, 24.68, +5.1
Tm Tm Ce Ce Tm Tm Ce Ce Tm Tm Tm Tm Ce Tm Tm Tm Tm Tm Tm Ce Tm Tm Ce Tm Tm Tm Tm Tm Ce Tm Tm Tm, Cm, ×16, 24.57, +4.7
Tm Tm Ce Tm Tm Tm Tm Tm Tm Tm Ce Tm Tm Ce Tm Ce Tm Tm Ce Ce Tm Tm Tm Tm Tm Tm Ce Tm Tm Ce Tm Tm, Cm, ×16, 24.75, +4.5
Tm Tm Ce Ce Tm Ce Tm Tm Tm Tm Tm Tm Tm Ce Tm Ce Tm Tm Ce Ce Tm Tm Tm Tm Tm Tm Ce Tm Tm Tm Tm Tm, ×32, 24.68, +5.1
Tm Tm Ce Tm Ce Ce Tm Ce Tm Tm Tm Tm Tm Tm Tm Tm Tm Tm Ce Ce Ce Ce Tm Tm Tm Tm Tm Tm Tm Tm Tm Tm, ×32, 24.68, +4.4
Tm Tm Ce Ce Tm Ce Tm Tm Tm Tm Tm Tm Tm Tm Tm Tm Tm Tm Ce Ce Ce Ce Tm Tm Ce Tm Tm Tm Tm Tm Tm Tm, Cm, ×16, 24.67, +4.0
Tm Tm Tm Tm Tm Tm Tm Tm Ce Tm Ce Ce Tm Tm Ce Tm Tm Tm Tm Tm Tm Tm Ce Tm Tm Tm Ce Ce Tm Tm Ce Tm, Cm, ×16, 24.61, +5.3
Tm Tm Tm Tm Ce Ce Tm Tm Tm Tm Tm Tm Tm Tm Tm Ce Tm Tm Ce Tm Ce Ce Tm Tm Tm Tm Ce Tm Tm Ce Tm Tm, ×32, 24.70, +5.1
Tm Tm Tm Tm Tm Tm Tm Tm Ce Tm Ce Ce Tm Ce Tm Ce Tm Tm Tm Tm Tm Tm Tm Tm Tm Tm Ce Tm Tm Ce Tm Ce, Cm, ×16, 24.68, +4.4
Ce Ce Tm Tm Tm Tm Ce Tm Tm Ce Tm Tm Tm Tm Tm Tm Ce Ce Tm Tm Tm Tm Tm Ce Tm Tm Tm Tm Tm Tm Ce Tm, ×32, 24.69, +5.1
Ce Ce Tm Tm Tm Tm Tm Tm Tm Ce Tm Ce Tm Tm Ce Tm Ce Tm Tm Tm Tm Tm Tm Tm Tm Tm Tm Ce Tm Tm Ce Tm, ×32, 24.64, +3.1
Tm Tm Tm Tm Tm Tm Ce Tm Ce Tm Ce Tm Tm Ce Tm Ce Tm Tm Tm Tm Tm Tm Tm Tm Ce Tm Ce Tm Ce Tm Tm Tm, ×32, 24.61, +5.3
Tm Tm Ce Ce Ce Ce Tm Tm Tm Tm Tm Tm Tm Tm Tm Tm Tm Tm Ce Ce Ce Tm Tm Tm Tm Tm Tm Tm Tm Tm Tm Ce, Cm, ×16, 24.63, +3.3
Tm Tm Ce Ce Tm Ce Tm Tm Tm Tm Tm Tm Tm Tm Tm Tm Tm Ce Ce Ce Ce Ce Tm Tm Tm Tm Tm Tm Tm Tm Tm Tm, Cm, ×16, 24.67, +3.7
Ce Ce Tm Tm Tm Tm Tm Tm Tm Tm Tm Ce Ce Tm Tm Tm Ce Ce Tm Tm Tm Tm Tm Tm Tm Tm Tm Ce Ce Tm Tm Tm, Pm, ×8, 24.67, +5.0
Tm Tm Tm Tm Ce Ce Tm Tm Ce Tm Ce Tm Tm Ce Tm Tm Tm Tm Tm Tm Tm Tm Tm Tm Ce Tm Tm Tm Tm Ce Tm Ce, ×32, 24.67, +4.6
Tm Ce Tm Tm Tm Tm Ce Tm Tm Ce Tm Ce Tm Tm Ce Tm Ce Tm Tm Tm Tm Tm Tm Tm Tm Tm Tm Ce Tm Tm Ce Tm, ×32, 24.71, +5.0
Tm Tm Tm Tm Tm Tm Tm Ce Tm Ce Ce Tm Ce Tm Tm Tm Tm Tm Tm Tm Tm Tm Tm Ce Tm Ce Ce Tm Ce Tm Tm Tm, Pm, ×8, 24.68, +5.0
Tm Ce Tm Tm Tm Tm Ce Tm Tm Tm Tm Tm Ce Tm Tm Tm Ce Ce Tm Tm Tm Tm Ce Tm Tm Tm Tm Tm Ce Tm Tm Ce, Cm, ×16, 24.57, +4.9
Ce Ce Tm Tm Ce Ce Tm Tm Tm Tm Tm Tm Tm Ce Tm Tm Ce Tm Tm Tm Ce Ce Tm Tm Tm Tm Tm Tm Tm Tm Tm Tm, Cm, ×16, 24.60, +4.0
Tm Tm Ce Ce Tm Tm Tm Tm Ce Tm Ce Tm Tm Tm Tm Tm Tm Tm Tm Ce Tm Tm Tm Tm Ce Ce Ce Tm Tm Tm Tm Tm, ×32, 24.61, +5.3
Tm Tm Ce Tm Ce Ce Tm Tm Tm Tm Tm Tm Tm Ce Tm Ce Tm Tm Tm Tm Tm Ce Tm Tm Tm Tm Tm Tm Tm Ce Tm Ce, Cm, ×16, 24.69, +3.8
Tm Tm Ce Tm Ce Ce Tm Tm Tm Tm Tm Tm Tm Ce Tm Tm Tm Tm Tm Tm Ce Ce Tm Tm Tm Tm Tm Tm Tm Ce Tm Ce, ×32, 24.70, +3.5
Tm Tm Ce Tm Tm Ce Tm Tm Tm Tm Ce Tm Tm Ce Tm Ce Tm Tm Tm Tm Tm Tm Tm Tm Tm Tm Ce Tm Tm Ce Tm Ce, ×32, 24.79, +4.5
Tm Tm Tm Tm Ce Ce Tm Tm Tm Tm Tm Tm Tm Ce Tm Ce Tm Tm Tm Tm Ce Ce Tm Tm Ce Tm Tm Tm Tm Ce Tm Tm, ×32, 24.68, +3.8
Tm Tm Tm Ce Ce Ce Tm Tm Tm Tm Tm Tm Tm Tm Tm Tm Tm Ce Ce Ce Ce Ce Tm Tm Tm Tm Tm Tm Tm Tm Tm Tm, Cm, ×16, 24.64, +3.2
Tm Tm Ce Ce Ce Ce Tm Tm Tm Tm Tm Tm Tm Tm Tm Tm Tm Tm Tm Ce Ce Ce Tm Tm Tm Tm Tm Tm Tm Tm Ce Tm, ×32, 24.66, +5.3
Tm Ce Tm Tm Tm Tm Ce Ce Tm Ce Tm Tm Ce Tm Tm Tm Ce Tm Tm Tm Tm Tm Tm Ce Tm Ce Tm Tm Tm Tm Tm Tm, ×32, 24.64, +4.1
Tm Tm Ce Ce Tm Ce Tm Tm Tm Tm Ce Tm Tm Ce Tm Tm Tm Tm Ce Tm Tm Ce Tm Tm Tm Tm Tm Tm Tm Ce Tm Tm, Cm, ×16, 24.89, +5.4
Tm Tm Tm Ce Ce Ce Tm Tm Tm Tm Tm Tm Tm Tm Tm Ce Tm Tm Tm Tm Ce Ce Tm Tm Tm Tm Tm Tm Tm Ce Tm Ce, ×32, 24.62, +3.9
Tm Tm Ce Ce Ce Ce Tm Tm Tm Tm Tm Tm Tm Tm Tm Tm Tm Tm Ce Tm Tm Ce Tm Tm Tm Tm Ce Tm Tm Ce Tm Tm, P-1, ×16, 24.80, +5.1
Tm Tm Tm Tm Tm Ce Tm Tm Ce Tm Ce Tm Tm Ce Tm Ce Tm Tm Tm Tm Tm Ce Tm Tm Ce Tm Tm Tm Tm Ce Tm Tm, Cm, ×16, 24.77, +4.2
Tm Tm Tm Tm Tm Ce Tm Tm Tm Tm Tm Tm Tm Ce Tm Ce Tm Tm Tm Tm Tm Ce Tm Tm Tm Tm Ce Tm Tm Ce Ce Ce, Cm, ×16, 24.76, +5.3
Tm Tm Tm Tm Tm Tm Tm Tm Ce Tm Ce Tm Tm Ce Tm Ce Tm Tm Tm Tm Ce Tm Tm Tm Ce Tm Ce Tm Tm Ce Tm Tm, ×32, 24.67, +4.2
Tm Tm Ce Ce Ce Tm Tm Tm Tm Tm Ce Tm Tm Tm Tm Tm Tm Tm Ce Ce Ce Tm Tm Tm Tm Tm Ce Tm Tm Tm Tm Tm, Pm, ×8, 24.74, +4.6
Tm Tm Ce Ce Ce Ce Tm Tm Tm Tm Tm Tm Tm Tm Tm Tm Ce Tm Ce Tm Ce Ce Tm Tm Tm Tm Tm Tm Tm Tm Tm Tm, Cm, ×16, 24.68, +4.8
Tm Tm Ce Ce Ce Tm Tm Tm Ce Tm Ce Tm Tm Tm Tm Tm Tm Tm Ce Tm Tm Ce Tm Tm Tm Tm Ce Tm Tm Tm Tm Tm, ×32, 24.70, +4.6
Tm Tm Ce Tm Ce Ce Tm Tm Tm Tm Ce Tm Tm Tm Tm Tm Tm Tm Ce Ce Ce Ce Tm Tm Tm Tm Tm Tm Tm Tm Tm Tm, Cm, ×16, 24.71, +2.5
Ce Tm Tm Tm Tm Tm Ce Ce Tm Tm Tm Ce Tm Tm Ce Tm Tm Ce Tm Tm Tm Tm Tm Tm Tm Tm Tm Ce Tm Tm Ce Tm, ×32, 24.69, +5.3
Tm Tm Ce Ce Ce Tm Tm Tm Tm Tm Ce Tm Tm Tm Tm Tm Tm Tm Ce Ce Ce Ce Tm Tm Tm Tm Tm Tm Tm Tm Tm Tm, Cm, ×16, 24.65, +2.7
Tm Tm Tm Tm Tm Tm Ce Ce Tm Ce Tm Tm Ce Tm Tm Tm Ce Tm Tm Tm Tm Tm Ce Ce Tm Tm Tm Tm Ce Tm Tm Tm, Cm, ×16, 24.62, +3.2
Tm Tm Ce Ce Ce Ce Ce Tm Tm Tm Tm Tm Tm Tm Tm Tm Tm Tm Tm Ce Ce Ce Tm Tm Tm Tm Tm Tm Tm Tm Tm Tm, Cm, ×16, 24.68, +4.9
Tm Tm Ce Ce Ce Ce Tm Tm Tm Tm Tm Tm Tm Ce Tm Tm Tm Tm Tm Tm Tm Ce Tm Tm Tm Tm Tm Tm Tm Ce Tm Ce, ×32, 24.73, +4.7
Tm Tm Ce Ce Ce Ce Ce Tm Tm Tm Tm Tm Tm Tm Tm Tm Tm Tm Ce Ce Tm Ce Tm Tm Tm Tm Tm Tm Tm Tm Tm Tm, Cm, ×16, 24.72, +4.6
Ce Ce Tm Tm Tm Tm Tm Ce Tm Ce Tm Tm Tm Tm Tm Tm Tm Ce Ce Tm Tm Tm Tm Ce Tm Ce Tm Tm Tm Tm Tm Tm, ×32, 24.68, +4.7
Tm Tm Ce Tm Ce Ce Tm Tm Tm Tm Tm Tm Tm Tm Tm Tm Tm Tm Ce Ce Ce Ce Tm Tm Tm Tm Tm Tm Tm Ce Tm Tm, ×32, 24.70, +3.0
Tm Tm Ce Ce Ce Ce Tm Tm Tm Tm Tm Tm Tm Tm Tm Tm Tm Tm Ce Ce Ce Tm Tm Tm Tm Ce Tm Tm Tm Tm Tm Tm, Cm, ×16, 24.64, +3.6
Tm Ce Ce Tm Ce Ce Tm Tm Tm Tm Tm Tm Tm Tm Tm Tm Tm Tm Ce Ce Ce Ce Tm Tm Tm Tm Tm Tm Tm Tm Tm Tm, ×32, 24.67, +3.8
Tm Tm Ce Ce Ce Ce Tm Tm Tm Tm Tm Tm Tm Tm Tm Tm Ce Tm Ce Ce Ce Tm Tm Tm Tm Tm Tm Tm Tm Tm Tm Tm, Cm, ×16, 24.64, +4.1
Tm Ce Tm Tm Tm Tm Tm Tm Tm Ce Tm Ce Tm Tm Ce Tm Ce Tm Tm Tm Tm Tm Tm Ce Tm Tm Tm Ce Tm Tm Ce Tm, ×32, 24.61, +4.1
Tm Tm Tm Tm Tm Tm Ce Tm Tm Ce Tm Ce Tm Tm Ce Tm Tm Ce Tm Tm Tm Tm Ce Tm Tm Tm Tm Ce Tm Tm Ce Tm, ×32, 24.81, +4.9
Tm Tm Ce Ce Ce Ce Tm Tm Tm Tm Tm Tm Tm Tm Tm Tm Tm Tm Ce Ce Tm Ce Tm Tm Ce Tm Tm Tm Tm Tm Tm Tm, Cm, ×16, 24.66, +3.8
Ce Ce Tm Tm Tm Tm Tm Ce Tm Ce Tm Tm Tm Tm Tm Tm Tm Ce Tm Tm Tm Tm Tm Ce Tm Ce Tm Tm Ce Tm Tm Tm, Cm, ×16, 24.65, +3.5
Tm Tm Tm Tm Tm Tm Ce Ce Tm Ce Tm Tm Tm Tm Ce Tm Tm Tm Tm Tm Tm Tm Ce Ce Tm Ce Tm Tm Tm Tm Ce Tm, Pm, ×8, 24.84, +2.7
Tm Tm Ce Ce Ce Ce Tm Ce Tm Tm Tm Tm Tm Tm Tm Tm Tm Tm Tm Tm Ce Ce Tm Tm Tm Ce Tm Tm Tm Tm Tm Tm, ×32, 24.62, +5.1
Tm Tm Tm Tm Tm Tm Tm Tm Tm Tm Tm Ce Tm Tm Ce Ce Tm Tm Tm Tm Tm Tm Tm Tm Tm Tm Ce Ce Tm Ce Ce Ce, ×32, 24.59, +5.1
Ce Ce Tm Tm Tm Tm Ce Tm Tm Tm Tm Ce Tm Tm Ce Tm Tm Ce Tm Tm Tm Tm Tm Tm Tm Ce Tm Tm Tm Tm Ce Tm, P-1, ×16, 24.77, +5.4
Tm Tm Tm Tm Tm Tm Ce Ce Tm Tm Tm Tm Ce Tm Tm Tm Tm Tm Tm Tm Tm Tm Ce Ce Ce Tm Ce Tm Ce Tm Tm Tm, ×32, 24.64, +5.3
Ce Ce Tm Tm Tm Tm Tm Ce Tm Ce Tm Tm Tm Tm Tm Tm Ce Ce Tm Tm Tm Tm Tm Ce Tm Ce Tm Tm Tm Tm Tm Tm, P21/m, ×4, 24.59, +1.3
Tm Tm Ce Ce Ce Ce Tm Tm Tm Tm Tm Tm Tm Tm Tm Tm Ce Tm Tm Ce Ce Ce Tm Tm Tm Tm Tm Tm Tm Tm Tm Tm, ×32, 24.63, +3.8
Ce Ce Tm Tm Tm Tm Ce Tm Tm Tm Tm Tm Ce Tm Tm Tm Ce Ce Ce Tm Tm Tm Ce Tm Tm Tm Tm Tm Tm Tm Tm Tm, ×32, 24.55, +4.7
Tm Ce Tm Tm Tm Tm Tm Ce Tm Ce Tm Ce Tm Tm Tm Tm Tm Ce Tm Tm Tm Tm Tm Ce Tm Ce Tm Tm Ce Tm Tm Tm, ×32, 24.75, +5.3
Tm Tm Tm Ce Ce Tm Tm Tm Tm Tm Tm Tm Tm Ce Tm Ce Tm Tm Tm Tm Ce Ce Tm Tm Tm Tm Tm Tm Tm Ce Tm Ce, Cm, ×16, 24.61, +4.3
Tm Tm Ce Ce Ce Ce Tm Tm Tm Tm Tm Tm Tm Tm Tm Tm Tm Tm Tm Ce Ce Ce Tm Tm Tm Ce Tm Tm Tm Tm Tm Tm, ×32, 24.63, +3.2
Tm Tm Tm Ce Ce Ce Tm Tm Tm Tm Ce Tm Tm Tm Tm Tm Tm Tm Ce Tm Ce Ce Tm Tm Tm Tm Ce Tm Tm Tm Tm Tm, ×32, 24.71, +4.3
Tm Ce Tm Tm Tm Tm Tm Ce Tm Ce Tm Tm Ce Tm Tm Tm Ce Ce Tm Tm Tm Tm Ce Tm Tm Tm Tm Tm Ce Tm Tm Tm, ×32, 24.63, +5.1
Tm Tm Ce Ce Ce Tm Tm Tm Tm Tm Ce Tm Tm Tm Tm Ce Tm Tm Ce Ce Ce Tm Tm Tm Tm Tm Tm Tm Tm Tm Tm Tm, Cm, ×16, 24.70, +5.3
Tm Tm Tm Ce Ce Ce Tm Tm Tm Tm Ce Tm Tm Ce Tm Tm Tm Tm Ce Tm Ce Ce Tm Tm Tm Tm Tm Tm Tm Tm Tm Tm, ×32, 24.70, +5.0
Tm Tm Ce Ce Ce Tm Tm Tm Tm Tm Tm Tm Tm Ce Tm Tm Tm Tm Tm Ce Ce Ce Tm Tm Tm Tm Tm Tm Tm Ce Tm Tm, ×32, 24.70, +5.3
Tm Tm Ce Ce Ce Tm Tm Tm Tm Tm Ce Tm Tm Tm Tm Tm Tm Tm Ce Ce Tm Ce Tm Tm Tm Tm Ce Tm Tm Tm Tm Tm, ×32, 24.75, +3.8
Ce Ce Tm Tm Tm Tm Tm Tm Tm Tm Tm Ce Tm Tm Ce Tm Ce Ce Tm Tm Tm Tm Tm Tm Tm Ce Tm Ce Tm Tm Tm Tm, Cm, ×16, 24.65, +2.7
Tm Tm Tm Tm Tm Tm Ce Tm Tm Tm Tm Ce Tm Tm Ce Tm Ce Ce Tm Tm Tm Tm Tm Tm Tm Ce Tm Ce Tm Tm Ce Tm, ×32, 24.71, +4.7
Tm Tm Tm Ce Ce Ce Tm Tm Tm Tm Tm Tm Tm Tm Tm Tm Tm Tm Ce Ce Ce Ce Tm Ce Tm Tm Tm Tm Tm Tm Tm Tm, Cm, ×16, 24.63, +4.0
Tm Tm Tm Ce Ce Ce Tm Tm Tm Tm Tm Tm Tm Tm Tm Tm Tm Tm Ce Tm Ce Ce Tm Tm Tm Tm Ce Tm Tm Ce Tm Tm, ×32, 24.72, +4.8
Ce Ce Tm Tm Tm Tm Ce Ce Tm Ce Tm Tm Tm Tm Tm Tm Ce Tm Tm Tm Tm Tm Tm Ce Tm Ce Tm Tm Tm Tm Tm Tm, Cm, ×16, 24.62, +4.0
Tm Ce Tm Tm Tm Tm Ce Ce Tm Ce Tm Tm Tm Tm Tm Tm Ce Tm Tm Tm Tm Tm Ce Ce Tm Tm Tm Tm Ce Tm Tm Tm, ×32, 24.65, +5.0
Tm Tm Tm Tm Tm Tm Tm Tm Tm Tm Tm Ce Tm Tm Ce Tm Ce Ce Tm Tm Tm Tm Tm Tm Tm Tm Tm Ce Tm Ce Ce Ce, ×32, 24.62, +5.1
Tm Tm Ce Ce Ce Ce Tm Tm Tm Tm Tm Tm Tm Tm Tm Tm Tm Tm Ce Ce Ce Ce Tm Tm Tm Tm Tm Tm Tm Tm Tm Tm, P21/m, ×4, 24.61, 0.0
Tm Tm Ce Tm Tm Ce Tm Tm Tm Tm Tm Tm Tm Ce Tm Ce Tm Tm Ce Tm Tm Ce Tm Tm Tm Tm Tm Tm Tm Ce Tm Ce, Pm, ×8, 24.78, +5.2
Ce Ce Tm Tm Tm Tm Tm Ce Tm Ce Tm Tm Tm Tm Tm Tm Ce Ce Tm Tm Tm Tm Ce Ce Tm Tm Tm Tm Tm Tm Tm Tm, ×32, 24.62, +4.1
Tm Tm Ce Ce Ce Tm Tm Tm Tm Tm Tm Tm Ce Tm Tm Tm Tm Tm Ce Ce Ce Ce Tm Tm Tm Tm Tm Tm Tm Tm Tm Tm, Cm, ×16, 24.65, +5.1
Tm Tm Tm Tm Tm Tm Ce Ce Tm Ce Tm Tm Tm Tm Tm Tm Tm Tm Tm Tm Tm Tm Ce Ce Tm Ce Tm Tm Ce Tm Ce Tm, Cm, ×16, 24.69, +2.8
Tm Tm Ce Ce Ce Tm Tm Tm Tm Tm Tm Tm Tm Ce Tm Tm Tm Tm Ce Ce Ce Tm Tm Tm Tm Tm Tm Tm Tm Tm Tm Ce, ×32, 24.61, +4.6

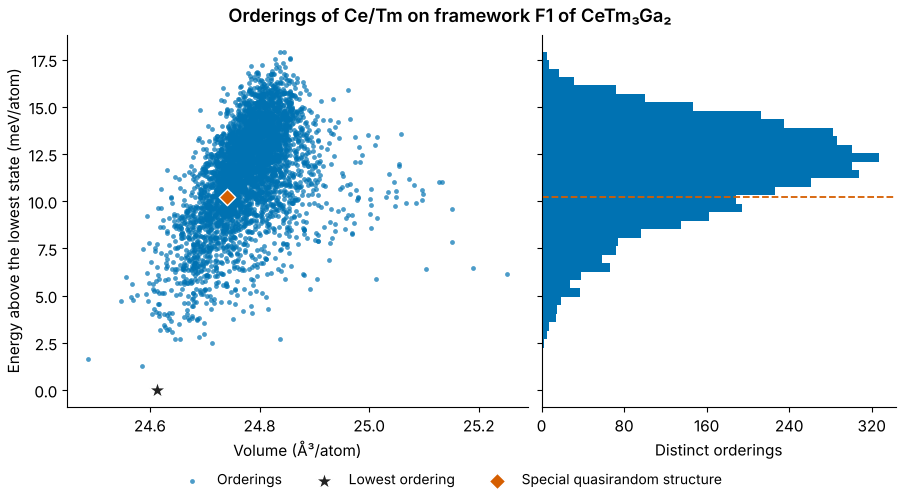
A sample of 4,333 orderings of Ce/Tm in the 48-atom cell of framework F1, weighted towards low energies, lies from 0.0 to +17.9 meV/atom once relaxed. The special quasirandom structure lies at +10.2.
